# Powder patterns and thermal motion: BeXe5Cl12, polymorph S42

DFT here is VASP in r²SCAN+rVV10.

The nominal charges in BeXe5Cl12 are Be +2, Xe +2 and Cl -1.

The phonons here are calculated in the learned interatomic potential that was used for the structure search.

A powder pattern is how a laboratory would recognise the phase. The lines' places follow from the cell by Bragg's law, λ = 2d sin θ, and their strengths from the structure factor F = Σ f·exp(−2π² g·U·g)·exp(2πi g·r), summed over the atoms. Here g is the reciprocal vector of length 1/d, r an atom's place, U its tensor of mean square displacements, and f its scattering strength. For X-rays f starts at the atomic number and falls with sin θ/λ, and for neutrons it's a fixed length, which doesn't grow with the atomic number. Both come from standard tables for neutral, natural atoms. The wavelength is set to λ = 1.5406 Å (copper Kα₁) throughout.

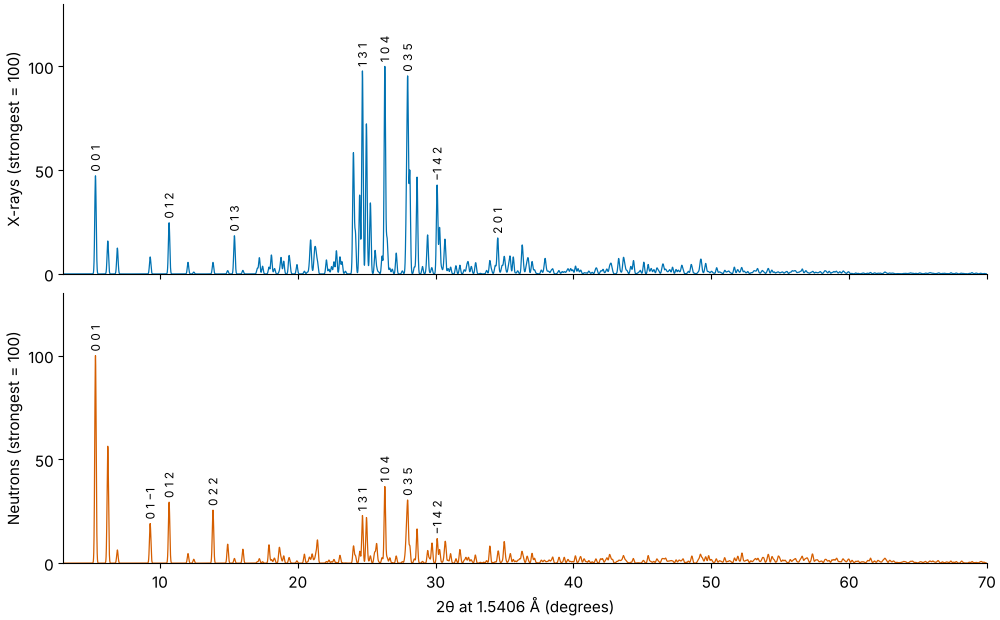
The calculated powder pattern of S42, for X-rays (top) and neutrons (bottom). Lines are given a full width of 0.12°, and some strong peaks are labelled, in the conventional cell of S42, by the reflection that adds the most at their top.

## Polymorph S42

DFT's static cell, in P1, has a = 5.210, b = 14.843 and c = 17.394 Å, with α = 73.1°, β = 85.1° and γ = 89.3°. No thermal expansion could be calculated for it, so that cell is used, and a warm sample's lines would shift.

### Thermal motion

An atom of mass m has U = Σ E·e·e*/(m·ω²), averaged over the mesh's wave vectors and summed over the branches, where E is a mode's energy with its zero-point part and e the atom's part of its eigenvector. These come from the learned potential's harmonic phonons, on a mesh of 16×6×6. A finite mesh misses a little of the longest waves' motion. At 300 K the distinct sites have the following, in Å², with B = 8π²U for the mean.

| Element and Wyckoff letter | x | y | z | Least U | Middle | Greatest | Mean U | B |
| --- | --- | --- | --- | --- | --- | --- | --- | --- |
| Be a | 0.0647 | 0.5391 | 0.4841 | 0.0226 | 0.0567 | 0.0652 | 0.0482 | 3.80 |
| Be a | 0.5637 | 0.5381 | 0.4849 | 0.0226 | 0.0571 | 0.0657 | 0.0485 | 3.83 |
| Cl a | 0.3210 | 0.4401 | 0.4700 | 0.0363 | 0.0531 | 0.0813 | 0.0569 | 4.49 |
| Cl a | 0.7914 | 0.4924 | 0.5775 | 0.0319 | 0.0471 | 0.0987 | 0.0592 | 4.68 |
| Cl a | 0.8374 | 0.5860 | 0.3922 | 0.0327 | 0.0476 | 0.0985 | 0.0596 | 4.71 |
| Cl a | 0.3079 | 0.6368 | 0.5009 | 0.0363 | 0.0530 | 0.0849 | 0.0581 | 4.58 |
| Cl a | 0.5059 | 0.0250 | 0.4881 | 0.0791 | 0.1191 | 0.1271 | 0.1084 | 8.56 |
| Cl a | 0.2210 | 0.0889 | 0.5364 | 0.0902 | 0.1361 | 0.2174 | 0.1479 | 11.68 |
| Cl a | 0.5644 | 0.4898 | 0.0534 | 0.1054 | 0.1166 | 0.1641 | 0.1287 | 10.16 |
| Cl a | 0.3813 | 0.5886 | 0.9745 | 0.0925 | 0.2165 | 0.2547 | 0.1879 | 14.84 |
| Cl a | 0.8871 | 0.1293 | 0.8520 | 0.1002 | 0.1594 | 0.2843 | 0.1813 | 14.31 |
| Cl a | 0.1228 | 0.3581 | 0.1144 | 0.0825 | 0.0960 | 0.1688 | 0.1158 | 9.14 |
| Cl a | 0.8498 | 0.7022 | 0.8781 | 0.0956 | 0.1707 | 0.1855 | 0.1506 | 11.89 |
| Cl a | 0.9235 | 0.9384 | 0.3876 | 0.0933 | 0.1475 | 0.1771 | 0.1393 | 11.00 |
| Cl a | 0.7166 | 0.8201 | 0.4372 | 0.0860 | 0.1375 | 0.2010 | 0.1415 | 11.17 |
| Cl a | 0.1596 | 0.7828 | 0.8256 | 0.0836 | 0.1196 | 0.1896 | 0.1309 | 10.34 |
| Cl a | 0.8075 | 0.2745 | 0.1473 | 0.0938 | 0.1201 | 0.1744 | 0.1295 | 10.22 |
| Cl a | 0.1810 | 0.0859 | 0.7903 | 0.0994 | 0.1571 | 0.2515 | 0.1693 | 13.37 |
| Cl a | 0.6018 | 0.4396 | 0.2691 | 0.0830 | 0.1070 | 0.1283 | 0.1061 | 8.38 |
| Cl a | 0.2879 | 0.5187 | 0.2407 | 0.0825 | 0.1143 | 0.2017 | 0.1328 | 10.49 |
| Cl a | 0.8861 | 0.7408 | 0.6435 | 0.0745 | 0.1029 | 0.1262 | 0.1012 | 7.99 |
| Cl a | 0.1716 | 0.8319 | 0.5881 | 0.0737 | 0.1072 | 0.1632 | 0.1147 | 9.06 |
| Cl a | 0.7953 | 0.2001 | 0.3838 | 0.0782 | 0.1078 | 0.1895 | 0.1252 | 9.88 |
| Cl a | 0.0197 | 0.3145 | 0.3344 | 0.0726 | 0.1726 | 0.2320 | 0.1591 | 12.56 |
| Cl a | 0.4980 | 0.3240 | 0.7659 | 0.0533 | 0.1008 | 0.1314 | 0.0951 | 7.51 |
| Cl a | 0.2098 | 0.3522 | 0.6946 | 0.0548 | 0.0984 | 0.1523 | 0.1018 | 8.04 |
| Xe a | 0.9234 | 0.4019 | 0.8929 | 0.0814 | 0.1158 | 0.2001 | 0.1324 | 10.46 |
| Xe a | 0.8771 | 0.9808 | 0.1321 | 0.1084 | 0.1324 | 0.2279 | 0.1562 | 12.33 |
| Xe a | 0.3392 | 0.1075 | 0.2582 | 0.0932 | 0.1065 | 0.1679 | 0.1225 | 9.67 |
| Xe a | 0.7739 | 0.2243 | 0.5974 | 0.0733 | 0.1397 | 0.1791 | 0.1307 | 10.32 |
| Xe a | 0.4081 | 0.1788 | 0.9918 | 0.0820 | 0.1574 | 0.2293 | 0.1562 | 12.33 |
| Xe a | 0.3328 | 0.7811 | 0.2701 | 0.0952 | 0.1348 | 0.1790 | 0.1363 | 10.77 |
| Xe a | 0.4309 | 0.5886 | 0.7395 | 0.0783 | 0.0990 | 0.1806 | 0.1193 | 9.42 |
| Xe a | 0.8793 | 0.6846 | 0.1212 | 0.0992 | 0.1709 | 0.2240 | 0.1647 | 13.01 |
| Xe a | 0.4393 | 0.8923 | 0.9771 | 0.0977 | 0.1673 | 0.3960 | 0.2203 | 17.40 |
| Xe a | 0.6305 | 0.9460 | 0.7209 | 0.0991 | 0.1083 | 0.1598 | 0.1224 | 9.67 |

| T (K) | Mean U of Be | Mean U of Cl | Mean U of Xe |
| --- | --- | --- | --- |
| 0 | 0.0062 | 0.0085 | 0.0055 |
| 100 | 0.0184 | 0.0412 | 0.0490 |
| 200 | 0.0332 | 0.0809 | 0.0975 |
| 300 | 0.0483 | 0.1209 | 0.1461 |
| 400 | 0.0637 | 0.1609 | 0.1948 |
| 600 | 0.0947 | 0.2412 | 0.2921 |
| 900 | 0.1414 | 0.3616 | 0.4381 |

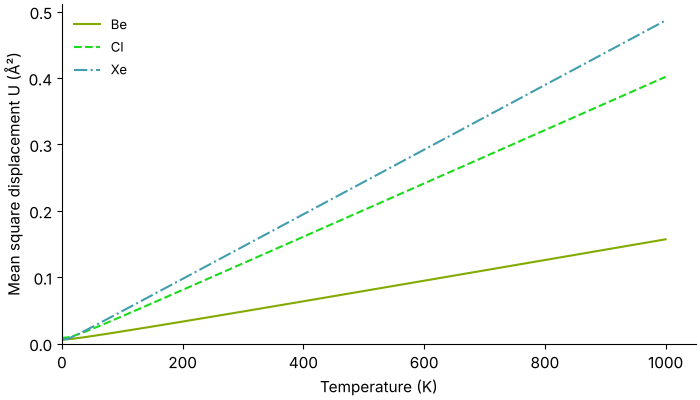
The harmonic mean square displacement along one direction in S42, averaged over directions and over each element's atoms. What remains at 0 K is zero-point motion.

### The strongest X-ray line, worked through

For 1 0 4, d = 3.3834 Å, so 2θ = 26.32° and sin θ/λ = 0.1478 per Å. Each element's sum is over its atoms in the calculated cell of 36, and holds their phases and thermal factors.

| Element | f (electrons) | Sum, real part | Imaginary part |
| --- | --- | --- | --- |
| Be | 2.49 | 0.001 | −0.011 |
| Cl | 13.67 | −8.861 | 6.826 |
| Xe | 46.75 | −5.176 | 4.270 |

Adding f times each sum gives |F| = 466.5 electrons. The line's strength is |F|² times the number of equivalent reflections, 2, times the Lorentz and polarisation factor (1 + cos²2θ)/(sin²θ·cos θ) = 35.7. Neutrons have the same form without the factor 1 + cos²2θ.

### Lines

From 2θ = 3.1° to 70°, 260 distinct reflections reach 1% of the strongest for X-rays or for neutrons. These are the 150 strongest. Reflections that overlap are listed apart.

| h k l | d (Å) | 2θ (°) | Equivalents | X-ray F (electrons) | X-ray strength (strongest = 100) | Neutron F (fm) | Neutron strength (strongest = 100) |
| --- | --- | --- | --- | --- | --- | --- | --- |
| 0 0 1 | 16.5839 | 5.32 | 2 | 63.4 | 47.8 | 49.0 | 100.0 |
| 0 1 0 | 14.2022 | 6.22 | 2 | 43.0 | 16.1 | 42.9 | 56.4 |
| 0 1 1 | 12.7752 | 6.91 | 2 | 42.3 | 12.6 | 16.0 | 6.4 |
| 0 1 −1 | 9.5086 | 9.29 | 2 | 46.2 | 8.3 | 37.3 | 19.1 |
| 0 0 2 | 8.2920 | 10.66 | 2 | 59.5 | 10.4 | 28.9 | 8.7 |
| 0 1 2 | 8.2849 | 10.67 | 2 | 70.6 | 14.6 | 44.6 | 20.8 |
| 0 2 1 | 7.3454 | 12.04 | 2 | 49.6 | 5.7 | 23.7 | 4.6 |
| 0 2 2 | 6.3876 | 13.85 | 2 | 55.0 | 5.2 | 62.6 | 24.4 |
| 0 2 −1 | 5.9339 | 14.92 | 2 | 33.1 | 1.6 | 41.2 | 9.1 |
| 0 1 3 | 5.7465 | 15.41 | 2 | 115.7 | 18.6 | 21.2 | 2.3 |
| 0 0 3 | 5.5280 | 16.02 | 2 | 36.6 | 1.7 | 37.9 | 6.7 |
| 1 0 0 | 5.1905 | 17.07 | 2 | 48.7 | 2.7 | 12.6 | 0.7 |
| 0 2 3 | 5.1464 | 17.22 | 2 | 84.3 | 7.9 | 23.0 | 2.1 |
| 1 0 1 | 5.0788 | 17.45 | 2 | 59.1 | 3.8 | 13.1 | 0.7 |
| 0 3 1 | 4.9473 | 17.91 | 2 | 56.9 | 3.3 | 48.6 | 8.8 |
| 1 1 1 | 4.9017 | 18.08 | 2 | 78.2 | 6.1 | 13.1 | 0.6 |
| 1 −1 0 | 4.8962 | 18.10 | 2 | 56.9 | 3.2 | 17.7 | 1.1 |
| 1 0 −1 | 4.8372 | 18.33 | 2 | 49.4 | 2.4 | 22.7 | 1.9 |
| 0 2 −2 | 4.7543 | 18.65 | 2 | 24.3 | 0.6 | 30.6 | 3.2 |
| 0 3 2 | 4.7477 | 18.67 | 2 | 20.2 | 0.4 | 33.6 | 3.9 |
| −1 1 1 | 4.7210 | 18.78 | 2 | 83.6 | 6.5 | 20.3 | 1.4 |
| 1 −1 1 | 4.6710 | 18.98 | 2 | 82.7 | 6.2 | 32.3 | 3.5 |
| 1 0 2 | 4.5790 | 19.37 | 2 | 96.8 | 8.2 | 28.4 | 2.6 |
| 1 1 2 | 4.5606 | 19.45 | 2 | 53.6 | 2.5 | 10.6 | 0.4 |
| 1 1 −1 | 4.4489 | 19.94 | 2 | 74.6 | 4.6 | 19.0 | 1.1 |
| 0 1 4 | 4.3328 | 20.48 | 2 | 41.4 | 1.3 | 38.7 | 4.3 |
| 0 3 3 | 4.2584 | 20.84 | 2 | 62.8 | 3.0 | 31.3 | 2.7 |
| 1 0 −2 | 4.2398 | 20.94 | 2 | 64.9 | 3.1 | 3.4 | 0.0 |
| 0 3 −1 | 4.2388 | 20.94 | 2 | 129.9 | 12.5 | 18.1 | 0.9 |
| 1 −2 0 | 4.2172 | 21.05 | 2 | 36.2 | 1.0 | 39.7 | 4.3 |
| −1 2 1 | 4.1917 | 21.18 | 2 | 66.8 | 3.2 | 19.0 | 1.0 |
| 1 −1 2 | 4.1804 | 21.24 | 2 | 111.5 | 9.0 | 18.6 | 0.9 |
| 1 2 0 | 4.1641 | 21.32 | 2 | 111.7 | 8.9 | 38.5 | 4.0 |
| 0 0 4 | 4.1460 | 21.41 | 2 | 71.1 | 3.6 | 11.0 | 0.3 |
| 0 2 4 | 4.1425 | 21.43 | 2 | 34.5 | 0.8 | 61.0 | 9.8 |
| 1 1 3 | 4.0223 | 22.08 | 2 | 101.5 | 6.8 | 17.4 | 0.8 |
| 1 −2 1 | 3.9901 | 22.26 | 2 | 59.3 | 2.3 | 24.7 | 1.5 |
| 1 0 3 | 3.9563 | 22.45 | 2 | 74.5 | 3.6 | 17.4 | 0.7 |
| −1 2 2 | 3.9262 | 22.63 | 2 | 96.7 | 5.9 | 27.4 | 1.8 |
| 1 1 −2 | 3.8960 | 22.81 | 2 | 134.9 | 11.3 | 12.2 | 0.4 |
| 0 2 −3 | 3.8532 | 23.06 | 2 | 116.9 | 8.3 | 40.5 | 3.8 |
| 1 2 −1 | 3.8285 | 23.21 | 2 | 99.2 | 5.9 | 9.7 | 0.2 |
| −1 1 3 | 3.7014 | 24.02 | 2 | 209.7 | 24.5 | 31.3 | 2.1 |
| 0 1 −4 | 3.7012 | 24.02 | 2 | 87.3 | 4.2 | 9.8 | 0.2 |
| 0 4 1 | 3.6988 | 24.04 | 2 | 93.0 | 4.8 | 2.0 | 0.0 |
| 0 3 4 | 3.6962 | 24.06 | 2 | 226.2 | 28.4 | 54.6 | 6.3 |
| 0 3 −2 | 3.6770 | 24.19 | 2 | 185.0 | 18.8 | 38.4 | 3.1 |
| 1 0 −3 | 3.6323 | 24.49 | 2 | 203.6 | 22.2 | 25.1 | 1.3 |
| 1 −1 3 | 3.6301 | 24.50 | 2 | 176.4 | 16.6 | 46.7 | 4.5 |
| 1 3 1 | 3.6021 | 24.70 | 2 | 433.8 | 98.9 | 106.7 | 22.9 |
| 1 3 2 | 3.5670 | 24.94 | 2 | 149.1 | 11.4 | 24.2 | 1.2 |
| −1 3 1 | 3.5606 | 24.99 | 2 | 353.9 | 64.2 | 101.9 | 20.4 |
| 0 4 0 | 3.5506 | 25.06 | 2 | 72.4 | 2.7 | 33.2 | 2.1 |
| −1 2 3 | 3.5332 | 25.19 | 2 | 63.7 | 2.0 | 14.8 | 0.4 |
| 1 −3 0 | 3.5212 | 25.27 | 2 | 261.2 | 34.2 | 42.2 | 3.4 |
| 0 4 3 | 3.4826 | 25.56 | 2 | 39.7 | 0.8 | 38.2 | 2.7 |
| 1 1 4 | 3.4751 | 25.61 | 2 | 148.7 | 10.8 | 36.6 | 2.5 |
| 0 1 5 | 3.4601 | 25.73 | 2 | 75.7 | 2.8 | 70.1 | 9.1 |
| 1 2 −2 | 3.4090 | 26.12 | 2 | 105.5 | 5.2 | 24.6 | 1.1 |
| 0 2 5 | 3.4087 | 26.12 | 2 | 86.6 | 3.5 | 29.1 | 1.5 |
| 1 0 4 | 3.3834 | 26.32 | 2 | 466.5 | 100.0 | 140.1 | 34.9 |
| 1 2 4 | 3.3676 | 26.45 | 2 | 126.3 | 7.3 | 22.6 | 0.9 |
| 1 1 −3 | 3.3612 | 26.50 | 2 | 163.8 | 12.2 | 35.7 | 2.2 |
| 1 −3 1 | 3.3388 | 26.68 | 2 | 79.7 | 2.8 | 38.8 | 2.6 |
| 0 0 5 | 3.3168 | 26.86 | 2 | 72.6 | 2.3 | 12.4 | 0.3 |
| 0 4 −1 | 3.2822 | 27.15 | 2 | 153.7 | 10.2 | 45.4 | 3.5 |
| −1 3 3 | 3.2086 | 27.78 | 2 | 15.8 | 0.1 | 38.5 | 2.4 |
| 0 2 −4 | 3.1986 | 27.87 | 2 | 170.5 | 11.8 | 67.2 | 7.2 |
| 1 −2 3 | 3.1977 | 27.88 | 2 | 71.3 | 2.1 | 11.0 | 0.2 |
| −1 1 4 | 3.1950 | 27.90 | 2 | 94.2 | 3.6 | 52.2 | 4.3 |
| 0 4 4 | 3.1938 | 27.91 | 2 | 219.3 | 19.5 | 41.7 | 2.8 |
| 0 3 5 | 3.1859 | 27.98 | 2 | 458.7 | 84.9 | 130.5 | 27.0 |
| 0 3 −3 | 3.1695 | 28.13 | 2 | 351.2 | 49.2 | 72.2 | 8.2 |
| 1 −1 4 | 3.1339 | 28.46 | 2 | 90.0 | 3.2 | 35.9 | 2.0 |
| −1 2 4 | 3.1218 | 28.57 | 2 | 72.5 | 2.0 | 14.1 | 0.3 |
| 1 0 −4 | 3.1124 | 28.66 | 2 | 345.6 | 45.8 | 103.6 | 16.2 |
| 1 −3 2 | 3.0711 | 29.05 | 2 | 98.7 | 3.6 | 23.9 | 0.8 |
| 0 1 −5 | 3.0402 | 29.35 | 2 | 91.3 | 3.0 | 5.8 | 0.0 |
| 1 4 2 | 3.0327 | 29.43 | 2 | 222.2 | 17.9 | 64.5 | 6.0 |
| 1 4 1 | 3.0196 | 29.56 | 2 | 37.1 | 0.5 | 39.4 | 2.2 |
| −1 4 1 | 3.0049 | 29.71 | 2 | 74.4 | 2.0 | 45.9 | 3.0 |
| 1 1 5 | 3.0004 | 29.75 | 2 | 59.6 | 1.3 | 59.7 | 5.0 |
| 1 2 −3 | 2.9995 | 29.76 | 2 | 21.9 | 0.2 | 42.7 | 2.6 |
| 0 4 −2 | 2.9670 | 30.10 | 2 | 211.1 | 15.4 | 29.4 | 1.2 |
| −1 4 2 | 2.9646 | 30.12 | 2 | 264.0 | 24.0 | 87.0 | 10.4 |
| 0 5 2 | 2.9640 | 30.13 | 2 | 90.7 | 2.8 | 14.4 | 0.3 |
| 1 2 5 | 2.9620 | 30.15 | 2 | 89.4 | 2.8 | 6.1 | 0.1 |
| 1 −4 0 | 2.9489 | 30.28 | 2 | 203.5 | 14.1 | 57.2 | 4.5 |
| 1 4 3 | 2.9481 | 30.29 | 2 | 111.9 | 4.3 | 24.1 | 0.8 |
| 0 5 1 | 2.9457 | 30.32 | 2 | 119.9 | 4.9 | 33.3 | 1.5 |
| 1 3 −2 | 2.9344 | 30.44 | 2 | 89.7 | 2.7 | 16.2 | 0.4 |
| −1 3 4 | 2.9214 | 30.58 | 2 | 84.8 | 2.4 | 26.5 | 0.9 |
| 1 4 0 | 2.9125 | 30.67 | 2 | 190.1 | 12.0 | 64.9 | 5.6 |
| 1 0 5 | 2.9099 | 30.70 | 2 | 108.5 | 3.9 | 34.0 | 1.5 |
| 1 1 −4 | 2.9060 | 30.74 | 2 | 88.8 | 2.6 | 66.4 | 5.8 |
| 0 5 3 | 2.8907 | 30.91 | 2 | 89.4 | 2.6 | 32.2 | 1.4 |
| 0 4 5 | 2.8761 | 31.07 | 2 | 42.1 | 0.6 | 40.0 | 2.1 |
| 0 2 6 | 2.8733 | 31.10 | 2 | 78.3 | 2.0 | 45.0 | 2.6 |
| 0 5 0 | 2.8404 | 31.47 | 2 | 90.4 | 2.6 | 24.2 | 0.7 |
| 1 −2 4 | 2.8150 | 31.76 | 2 | 115.4 | 4.1 | 70.5 | 6.2 |
| 1 −3 3 | 2.7775 | 32.20 | 2 | 49.1 | 0.7 | 46.0 | 2.6 |
| −1 1 5 | 2.7713 | 32.28 | 2 | 107.1 | 3.4 | 19.7 | 0.5 |
| 0 0 6 | 2.7640 | 32.36 | 2 | 118.9 | 4.2 | 17.0 | 0.3 |
| 0 3 6 | 2.7616 | 32.39 | 2 | 63.6 | 1.2 | 45.3 | 2.5 |
| 0 5 4 | 2.7442 | 32.60 | 2 | 100.4 | 2.9 | 23.4 | 0.6 |
| 1 −1 5 | 2.7214 | 32.88 | 2 | 96.7 | 2.7 | 56.6 | 3.7 |
| 0 2 −5 | 2.7177 | 32.93 | 2 | 109.6 | 3.4 | 14.7 | 0.3 |
| 1 2 −4 | 2.6397 | 33.93 | 2 | 135.8 | 4.9 | 68.3 | 5.1 |
| 1 3 −3 | 2.6380 | 33.96 | 2 | 76.4 | 1.6 | 54.5 | 3.3 |
| 1 1 6 | 2.6115 | 34.31 | 2 | 99.5 | 2.6 | 21.8 | 0.5 |
| 1 2 6 | 2.6076 | 34.36 | 2 | 89.3 | 2.1 | 12.3 | 0.2 |
| 2 0 1 | 2.5982 | 34.49 | 2 | 193.6 | 9.6 | 36.6 | 1.4 |
| 2 0 0 | 2.5953 | 34.53 | 2 | 185.6 | 8.8 | 40.4 | 1.7 |
| 1 5 2 | 2.5926 | 34.57 | 2 | 52.1 | 0.7 | 59.2 | 3.7 |
| 0 1 −6 | 2.5764 | 34.79 | 2 | 93.5 | 2.2 | 12.4 | 0.2 |
| 1 5 1 | 2.5634 | 34.98 | 2 | 163.3 | 6.7 | 92.3 | 8.9 |
| 2 −1 1 | 2.5413 | 35.29 | 2 | 99.6 | 2.4 | 8.6 | 0.1 |
| 2 1 2 | 2.5333 | 35.40 | 2 | 154.6 | 5.8 | 33.4 | 1.1 |
| 1 0 6 | 2.5310 | 35.44 | 2 | 77.8 | 1.5 | 51.6 | 2.7 |
| −2 1 1 | 2.5170 | 35.64 | 2 | 184.7 | 8.2 | 41.5 | 1.7 |
| 0 5 −2 | 2.4757 | 36.26 | 2 | 125.1 | 3.6 | 53.3 | 2.8 |
| 0 6 2 | 2.4737 | 36.29 | 2 | 195.2 | 8.8 | 42.2 | 1.7 |
| 1 5 4 | 2.4710 | 36.33 | 2 | 99.2 | 2.3 | 21.1 | 0.4 |
| 2 1 −1 | 2.4677 | 36.38 | 2 | 102.6 | 2.4 | 37.4 | 1.4 |
| 0 1 7 | 2.4555 | 36.57 | 2 | 107.0 | 2.6 | 17.8 | 0.3 |
| −1 4 5 | 2.4508 | 36.64 | 2 | 46.6 | 0.5 | 46.9 | 2.1 |
| 0 6 1 | 2.4447 | 36.73 | 2 | 141.4 | 4.5 | 9.7 | 0.1 |
| 2 2 0 | 2.4272 | 37.01 | 2 | 139.6 | 4.3 | 55.4 | 2.9 |
| 0 0 7 | 2.3691 | 37.95 | 2 | 161.4 | 5.4 | 16.7 | 0.3 |
| 0 1 −7 | 2.2339 | 40.34 | 2 | 113.0 | 2.3 | 18.9 | 0.3 |
| 0 7 3 | 2.1136 | 42.75 | 2 | 146.2 | 3.4 | 32.9 | 0.8 |
| 2 3 5 | 2.0883 | 43.29 | 2 | 141.9 | 3.1 | 26.7 | 0.5 |
| 0 0 8 | 2.0730 | 43.63 | 2 | 178.7 | 4.9 | 54.4 | 2.1 |
| 2 4 4 | 2.0694 | 43.71 | 2 | 123.9 | 2.3 | 41.8 | 1.2 |
| −1 6 5 | 2.0401 | 44.37 | 2 | 168.8 | 4.2 | 30.8 | 0.6 |
| 1 6 6 | 2.0082 | 45.11 | 2 | 171.6 | 4.2 | 29.6 | 0.6 |
| 2 −4 2 | 1.9950 | 45.43 | 2 | 164.2 | 3.8 | 66.1 | 2.9 |
| 2 3 6 | 1.9690 | 46.06 | 2 | 124.4 | 2.1 | 42.7 | 1.2 |
| 2 3 −3 | 1.9534 | 46.45 | 2 | 128.9 | 2.2 | 44.9 | 1.3 |
| 2 −3 4 | 1.9506 | 46.52 | 2 | 161.8 | 3.5 | 39.0 | 1.0 |
| 2 5 5 | 1.8718 | 48.60 | 2 | 126.7 | 1.9 | 61.3 | 2.2 |
| 1 3 9 | 1.8478 | 49.27 | 2 | 173.6 | 3.5 | 43.2 | 1.1 |
| 1 −3 7 | 1.8358 | 49.62 | 2 | 135.2 | 2.1 | 28.9 | 0.5 |
| 2 −3 5 | 1.8289 | 49.82 | 2 | 70.6 | 0.6 | 64.0 | 2.3 |
| 1 7 −1 | 1.8094 | 50.39 | 2 | 137.4 | 2.1 | 23.8 | 0.3 |
| 2 4 7 | 1.7903 | 50.97 | 2 | 96.5 | 1.0 | 61.5 | 2.0 |
| 2 5 −2 | 1.7591 | 51.94 | 2 | 50.7 | 0.3 | 62.5 | 2.0 |
| 2 −5 3 | 1.7498 | 52.24 | 2 | 69.9 | 0.5 | 73.1 | 2.8 |
| 2 5 −3 | 1.6721 | 54.86 | 2 | 72.9 | 0.5 | 65.7 | 2.1 |
| 2 −6 3 | 1.6057 | 57.33 | 2 | 28.0 | 0.1 | 71.8 | 2.3 |

## Limits

As a test, six supercells were drawn from the harmonic phonons' own distribution of displacements, with zero-point motion. This is the rms force that the harmonic constants miss in them, as a share of the whole, at the first of 100, 300 and 600 K where it passes 40%. The test's supercell is smaller than the phonons', and has harmonic constants of its own. A large share need not shift an element's mean frequency much.

| T (K) | All atoms of S42 | Be | Cl | Xe |
| --- | --- | --- | --- | --- |
| 100 | 68% | 22% | 71% | 44% |

Texture, absorption, anomalous scattering and diffuse scattering are left out. The peaks' angles have no error bar, since the learned potential's relaxed structure is too far from DFT's for their lines to be compared. No thermal expansion could be calculated for S42, so its cell is the static one, and a warm sample's lines would shift. For these phonons DFT's structure of S42 was relaxed afresh in the learned potential, which changed it by 2.8% in volume and up to 0.41 Å in an atom's place. Only the thermal motion and expansion come from the result, which can differ from the search's structure too. With the force constants interpolated between the supercell's own wave vectors, S42 has imaginary modes down to 0.01i THz, which are left out of any sum that meets them. They may be artefacts of that interpolation. In S42 68% of the rms force at 100 K isn't harmonic, so its values at that temperature and above are rough. No separate long-range electric term is added to the phonons, so the splitting of longitudinal from transverse optical modes is missing at Γ and rough near it.
